# Polymorphs under pressure: Mn2Si3S9O, polymorph S473

The nominal charges in Mn2Si3S9O are Mn +4, Si +4, S -2 and O -2.

## The polymorphs of Mn2Si3S9O under pressure

Pressure favours the denser polymorph, since its free energy rises at a rate equal to its volume. All are counted from S473, which has the lowest free energy at 300 K among those calculated in DFT, though it need not have the lowest static energy. To first order, one that lies ΔF above it and differs in volume by ΔV overtakes it at P = −ΔF/ΔV, where one GPa times one Å³ is 6.2415 meV. The static energy ΔE gives a second estimate, without vibrations or the orderings' entropy.

No new runs are needed for this. A static energy is that of the polymorph's lowest state, as it was relaxed for the ranking in r²SCAN+rVV10 without a U and with spins started parallel, with no spin–orbit coupling, and a volume is the mean over its states by their shares at 300 K. The free energies are those of the polymorphs' ranking, which adds the learned potential's harmonic vibrations and the orderings' entropy to DFT's energies. A relaxation settles a volume only roughly, so a ΔV within a chosen 0.5%, here 0.104 Å³/atom, is taken to leave the crossing unresolved.

| polymorph | volume (Å³/atom) | ΔV (Å³/atom) | ΔF at 300 K (meV/atom) | static ΔE (meV/atom) | crossing at 300 K (GPa) | static crossing (GPa) |
| --- | --- | --- | --- | --- | --- | --- |
| S473 | 20.714 | 0.000 | 0.00 | 0.00 | — | — |
| F1 | 22.729 | +2.015 | +9.50 | +14.09 | none | none |
| F3 | 22.914 | +2.200 | +17.95 | +23.73 | none | none |
| F2 | 22.582 | +1.868 | +18.84 | +23.44 | none | none |
| F3-2 | 23.032 | +2.318 | +23.31 | +29.09 | none | none |
| S16 | 22.977 | +2.263 | +25.02 | +28.54 | none | none |
| S242 | 21.784 | +1.070 | +41.32 | +46.60 | none | none |

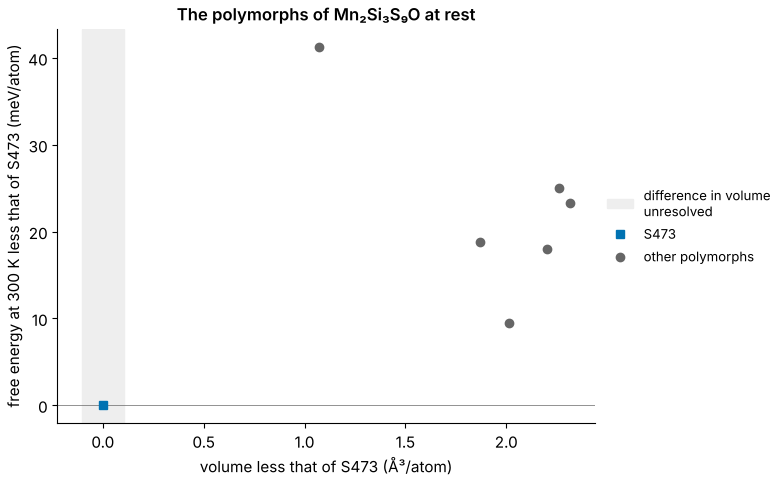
Each polymorph's free energy at 300 K against its static volume, both counted from those of S473. Pressure favours the points to the left.

First order neglects that two polymorphs may compress differently, so it holds only at a pressure that is small beside the bulk modulus. That of S473 is 22.6 GPa, and the order is followed to a fifth of it, 4.5 GPa. No polymorph that is more than 0.5% denser overtakes S473 at 300 K up to 4.5 GPa.

### Beyond first order

S473 and F1 have equations of state, so each one's static enthalpy is its energy at rest plus the integral of V over P along its fitted Birch–Murnaghan curve. Their energies were calculated again for those runs, for their main orderings, with their own k-meshes and spin orders and in r²SCAN+rVV10 with a Hubbard U of 1.8 eV on Mn's d shell (fitted to HSE06's moment), so the differences need not be those of the first table. VASP's energies of the unstrained cells, in eV, are:

```
S473, 15 atoms, spins in the lowest collinear order
  of the magnetic study's first comparison, 8 μB in the cell
   1 F= -.14647186E+03 E0= -.14647186E+03  d E =0.000000E+00  mag=     8.4072
F1, 15 atoms, spins in the lowest collinear order that fits the cell, 0 μB in the cell
   1 F= -.14684068E+03 E0= -.14684068E+03  d E =-.419667E-17  mag=    -0.0000
```

With the fits, they give:

| polymorph | energy relative to S473 (meV/atom) | volume (Å³/atom) | K (GPa) | K′ | fitted up to (GPa) |
| --- | --- | --- | --- | --- | --- |
| S473 | 0.00 | 20.949 | 22.6 ± 0.8 | 9.28 | 4.98 |
| F1 | -24.59 | 22.848 | 19.7 ± 0.1 | 2.90 | 2.99 |

In meV per atom, the integrals and the enthalpies are:

|  | 0 GPa | 0.25 GPa | 0.5 GPa | 1 GPa | 2 GPa |
| --- | --- | --- | --- | --- | --- |
| integral for S473 | 0.0 | 32.5 | 64.7 | 128.2 | 252.3 |
| integral for F1 | 0.0 | 35.4 | 70.4 | 139.2 | 272.3 |
| enthalpy of F1 relative to S473 | -24.6 | -21.7 | -18.9 | -13.6 | -4.6 |

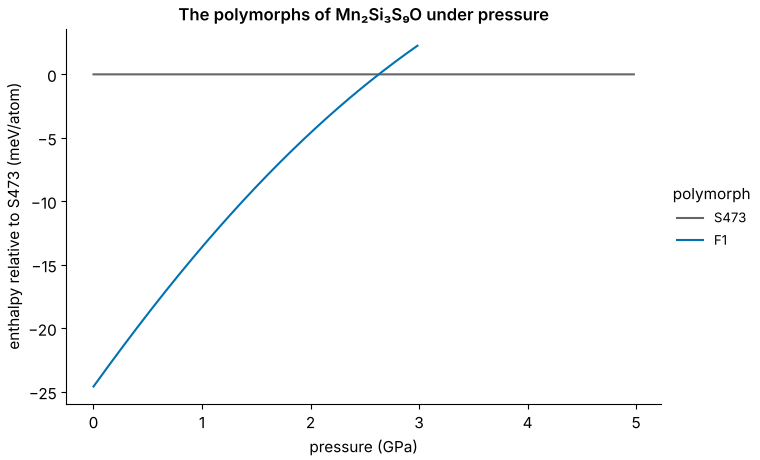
The static enthalpy of each polymorph that has an equation of state, relative to that of S473, up to the highest pressure that was fitted for both.

Without vibrations, F1 rises above S473 at 2.63 GPa (± 0.15 for each meV/atom of error). Its thermal term is its ΔF less the static difference between the two main orderings in the polymorphs' ranking, 9.50 − 14.09 = -4.59 meV per atom, which puts it at -29.18 at 300 K and no pressure. With that term held fixed, F1 is below S473 at every pressure from 0 to 2.99 GPa. That overturns the first table's order at rest, and with it any takeover between these two that first order gave.

### How far to trust it

The thermal terms are the learned potential's and harmonic, which is poor for a polymorph with soft modes, and nothing here measures their error. The volumes are static ones at rest, so thermal expansion is left out. Only polymorphs that were calculated in DFT are compared, so a denser one that is high at rest would be missed, and so would decomposition into other compounds. A U can change the order of a magnet's polymorphs by more than these differences, and the first-order comparison has none.

## Warnings and later runs

These are from the report's output for this calculation, and apply here too.

warning: The spin order of F1 also differs between the first-order comparison and the runs with a U, so they don't show whether the U or the spins change which polymorph is lower.

warning: the first-order comparison has no U, which can change the order of these polymorphs
